# The statistical mechanics of Sr2CdSi6Pb3O18

The nominal charges in Sr2CdSi6Pb3O18 are Sr +2, Cd +2, Si +4, Pb +2 and O -2. This works out the orderings within each of its polymorphs, which polymorph is lowest at each temperature, and whether it would split into other compounds. These energies come from a learned interatomic potential, not from DFT, and are for static structures at zero pressure. Heights are in meV per atom above the lowest state that the search found. A structure is given by its space group, its conventional cell in Å and degrees, and one atom of each site, with its Wyckoff position and fractional coordinates. Wave vectors and meshes refer to the primitive cell that was calculated, which isn't always the one printed. An atom's neighbours are those within 1.2 times the distance of its nearest, with each distance scaled by the two atoms' covalent radii, and any within the sum of those radii.

## Exchanges

The energy in eV to exchange two atoms and relax, from the cheapest to the dearest exchange tried:
In S1, in a cell of 60 atoms: Si with Sr, 4.22 to 8.90; Si with Cd, 3.18 to 5.23; Si with Pb, 4.88 to 8.85; Sr with Cd, 0.07 to 0.60; Sr with Pb, 0.01 to 0.56; Cd with Pb, 0.54 to 1.22.
In S42, in a cell of 60 atoms: Si with Sr, 3.71 to 10.13; Si with Cd, 3.20 to 5.41; Si with Pb, 2.85 to 8.93; Sr with Cd, 0.36 to 0.60; Sr with Pb, 0.30 to 0.52; Cd with Pb, 0.14 to 0.70.
In S77, in a cell of 60 atoms: Si with Sr, 4.11 to 9.57; Si with Cd, 3.38 to 5.45; Si with Pb, 2.79 to 8.40; Sr with Cd, 0.31 to 0.33; Sr with Pb, -0.06 to 0.65; Cd with Pb, -0.13 to 0.71.
In S187, in a cell of 60 atoms: Si with Sr, 3.96 to 10.99; Si with Cd, 2.93 to 5.77; Si with Pb, 3.30 to 8.49; Sr with Cd, 0.28 to 0.81; Sr with Pb, -0.46 to 0.44; Cd with Pb, 0.17 to 0.71.
In S3640, in a cell of 60 atoms: Si with Sr, -11.05 to -6.45; Si with Cd, -9.99 to -8.63; Si with Pb, -8.75 to -6.67; Sr with Cd, 0.03 to 0.06; Sr with Pb, 0.01 to 0.07; Cd with Pb, 0.00 to 0.17.

## Framework F1

Framework F1 was taken from state S1. In its cell of 60 atoms, Sr, Cd and Pb share sites, which gives 13860 arrangements. With the shared sites taken as alike it has space group P-1, and 4 symmetry operations map the cell on itself. Symmetry leaves 3510 distinct ones, and all were relaxed.

At 300 K, kT = 0.02585 eV. For F1, the 10 largest terms g exp(−ΔE/kT), with ΔE in eV for the cell of 60 atoms above its lowest ordering, and g the number of arrangements that an ordering stands for:
4 × exp(−0.0140/0.02585) = 2.329
2 × exp(−0.0000/0.02585) = 2
2 × exp(−0.0200/0.02585) = 0.9212
4 × exp(−0.0729/0.02585) = 0.2384
4 × exp(−0.0737/0.02585) = 0.2308
4 × exp(−0.0794/0.02585) = 0.1856
4 × exp(−0.0835/0.02585) = 0.1581
4 × exp(−0.0916/0.02585) = 0.1156
4 × exp(−0.0982/0.02585) = 0.08954
4 × exp(−0.0985/0.02585) = 0.08851
The other 3500 orderings add 0.206.
Z = 6.563, so F = −kT ln Z = -0.0486 eV for the cell, or -0.81 meV/atom. The mean ΔE is 0.0252 eV, so S = ln Z + ⟨ΔE⟩/kT = 1.881 + 0.976 = 2.857 k for the cell, against ln 13860 = 9.537 k for a random arrangement.

The lowest ordering of F1:
P-1; a 8.430, b 9.665, c 10.901, α 108.1, β 90.2, γ 100.3
Sr 2i 0.004 0.003 0.752
Sr 2i 0.676 0.658 0.240
Cd 2i 0.171 0.660 0.734
Si 2i 0.523 0.708 0.952
Si 2i 0.867 0.712 0.956
Si 2i 0.748 0.987 0.982
Si 2i 0.977 0.300 0.534
Si 2i 0.637 0.288 0.523
Si 2i 0.243 0.981 0.484
Pb 2i 0.312 0.340 0.413
Pb 2i 0.186 0.656 0.065
Pb 2i 0.532 0.002 0.247
O 2i 0.180 0.620 0.421
O 2i 0.354 0.617 0.873
O 2i 0.777 0.099 0.899
O 2i 0.004 0.628 0.883
O 2i 0.007 0.738 0.619
O 2i 0.499 0.376 0.589
O 2i 0.068 0.860 0.434
O 2i 0.879 0.875 0.932
O 2i 0.239 0.941 0.864
O 2i 0.619 0.261 0.369
O 2i 0.499 0.270 0.898
O 2i 0.891 0.733 0.108
O 2i 0.623 0.129 0.553
O 2i 0.679 0.627 0.902
O 2i 0.857 0.599 0.391
O 2i 0.257 0.089 0.398
O 2i 0.572 0.872 0.931
O 2i 0.744 0.939 0.362
Sr has 6 or 8 O at 2.44–2.87 Å; Cd has 6 O at 2.21–2.60 Å; Si has 4 O at 1.60–1.68 Å; Pb has 4 or 5 O at 2.24–2.81 Å (uncounted ones from 2.72).
Volume 13.82 Å³/atom. Energy 0.0 meV/atom.

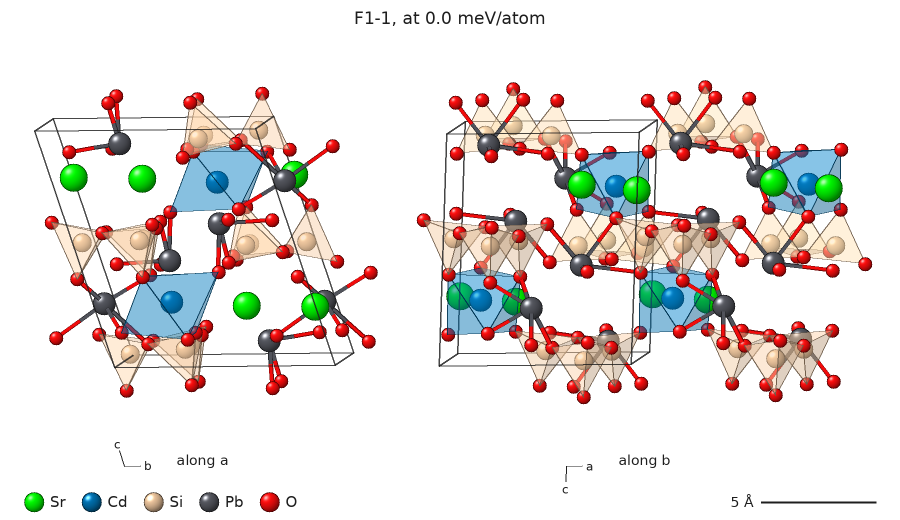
F1-1, at 0.0 meV/atom, seen along a (left) and along b (right), with its conventional cell outlined. Polyhedra are drawn round Cd and Si, and the bonds of Sr are left out.

The special quasirandom structure of F1, relaxed:
P1; a 8.429, b 9.725, c 10.878, α 71.9, β 89.8, γ 78.5
Sr 0.828 0.665 0.893
Sr 0.999 0.998 0.246
Sr 0.843 0.650 0.261
Sr 0.326 0.656 0.425
Cd 0.029 0.984 0.744
Cd 0.335 0.654 0.762
Si 0.489 0.701 0.027
Si 0.146 0.709 0.022
Si 0.250 0.980 0.010
Si 0.768 0.028 0.967
Si 0.002 0.282 0.474
Si 0.344 0.295 0.479
Si 0.986 0.713 0.545
Si 0.641 0.707 0.540
Si 0.746 0.986 0.511
Si 0.245 0.025 0.472
Si 0.523 0.296 0.956
Si 0.862 0.299 0.986
Pb 0.675 0.330 0.600
Pb 0.154 0.339 0.746
Pb 0.189 0.337 0.095
Pb 0.470 0.997 0.745
Pb 0.535 0.987 0.239
Pb 0.655 0.340 0.245
O 0.833 0.628 0.596
O 0.149 0.376 0.442
O 0.655 0.611 0.108
O 0.223 0.092 0.092
O 0.021 0.612 0.091
O 0.355 0.397 0.881
O 0.010 0.739 0.394
O 0.457 0.408 0.413
O 0.925 0.875 0.572
O 0.064 0.138 0.423
O 0.128 0.862 0.063
O 0.768 0.937 0.120
O 0.376 0.254 0.634
O 0.497 0.248 0.110
O 0.127 0.745 0.867
O 0.815 0.932 0.872
O 0.226 0.055 0.855
O 0.368 0.146 0.434
O 0.335 0.620 0.074
O 0.675 0.385 0.931
O 0.152 0.619 0.627
O 0.705 0.106 0.583
O 0.512 0.619 0.619
O 0.836 0.388 0.403
O 0.513 0.723 0.875
O 0.983 0.406 0.919
O 0.432 0.867 0.046
O 0.589 0.145 0.916
O 0.619 0.872 0.558
O 0.259 0.949 0.628
O 0.888 0.265 0.140
O 0.981 0.225 0.628
O 0.617 0.720 0.390
O 0.268 0.920 0.385
O 0.739 0.048 0.356
O 0.893 0.144 0.951
Sr has 6 or 8 O at 2.42–2.82 Å; Cd has 5 or 6 O at 2.21–2.65 Å (uncounted ones from 2.73); Si has 4 O at 1.58–1.68 Å; Pb has 4 to 6 O at 2.20–2.85 Å (uncounted ones from 2.76).
Volume 13.81 Å³/atom. Energy +21.7 meV/atom.

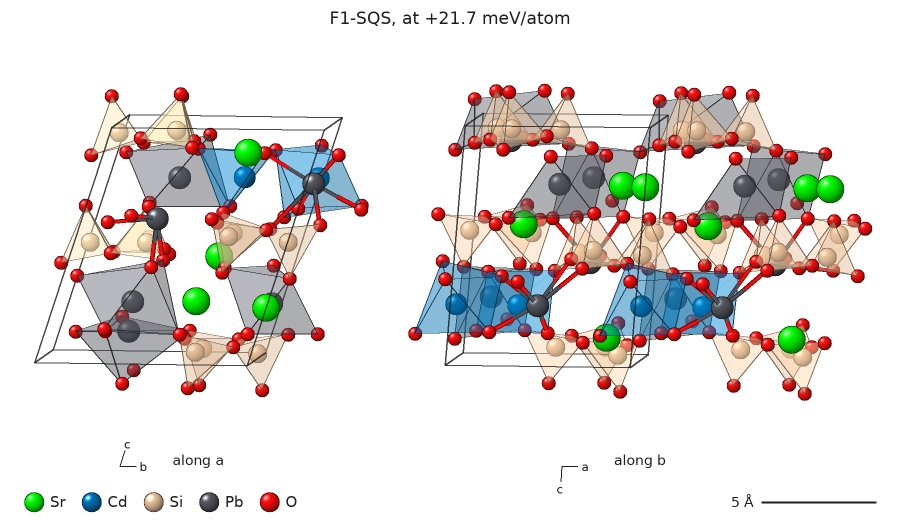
F1-SQS, at +21.7 meV/atom, seen along a (left) and along b (right), with its conventional cell outlined. Polyhedra are drawn round Cd, Si and Pb where four to nine neighbours enclose it, and the bonds of Sr are left out.

## Framework F2

Framework F2 was taken from state S42. In its cell of 60 atoms, Sr, Cd and Pb share sites, which gives 13860 arrangements. With the shared sites taken as alike it has space group Cc, and 2 symmetry operations map the cell on itself. 803 distinct ones were relaxed. A lattice cluster expansion proposed most of them, by importance sampling, but every energy is the potential's own.

At 900 K, kT = 0.07756 eV. For F2, the 10 largest terms g exp(−ΔE/kT), with ΔE in eV for the cell of 60 atoms above its lowest ordering, and g the number of arrangements that an ordering stands for:
1 × exp(−0.0000/0.07756) = 1
1 × exp(−0.0010/0.07756) = 0.9877
2 × exp(−0.1375/0.07756) = 0.3396
2 × exp(−0.2342/0.07756) = 0.09765
2 × exp(−0.2390/0.07756) = 0.09179
2 × exp(−0.2594/0.07756) = 0.07056
2 × exp(−0.2640/0.07756) = 0.06648
2 × exp(−0.2655/0.07756) = 0.06521
2 × exp(−0.2942/0.07756) = 0.04505
2 × exp(−0.2983/0.07756) = 0.04271
The other 793 orderings add 0.7122.
Z = 3.519, so F = −kT ln Z = -0.0976 eV for the cell, or -1.63 meV/atom. The mean ΔE is 0.1293 eV, so S = ln Z + ⟨ΔE⟩/kT = 1.258 + 1.667 = 2.925 k for the cell, against ln 13860 = 9.537 k for a random arrangement.

The lowest ordering of F2:
P1; a 6.893, b 6.916, c 9.613, α 82.2, β 69.2, γ 75.4
Sr 0.942 0.243 0.908
Sr 0.431 0.744 0.915
Cd 0.285 0.948 0.582
Si 0.576 0.838 0.215
Si 0.939 0.763 0.932
Si 0.710 0.064 0.628
Si 0.931 0.504 0.203
Si 0.458 0.257 0.911
Si 0.368 0.403 0.630
Pb 0.458 0.389 0.265
Pb 0.950 0.617 0.577
Pb 0.098 0.059 0.261
O 0.425 0.017 0.321
O 0.425 0.727 0.175
O 0.839 0.334 0.164
O 0.055 0.614 0.045
O 0.106 0.892 0.833
O 0.740 0.913 0.054
O 0.576 0.895 0.652
O 0.959 0.972 0.541
O 0.302 0.618 0.551
O 0.084 0.396 0.296
O 0.736 0.682 0.293
O 0.610 0.270 0.545
O 0.291 0.119 0.988
O 0.684 0.133 0.793
O 0.854 0.639 0.844
O 0.192 0.278 0.646
O 0.372 0.434 0.797
O 0.528 0.370 0.012
Sr has 8 O at 2.43–2.92 Å; Cd has 6 O at 2.26–2.38 Å; Si has 4 O at 1.59–1.67 Å; Pb has 5 or 6 O at 2.31–2.76 Å.
Volume 13.80 Å³/atom. Energy +3.1 meV/atom.

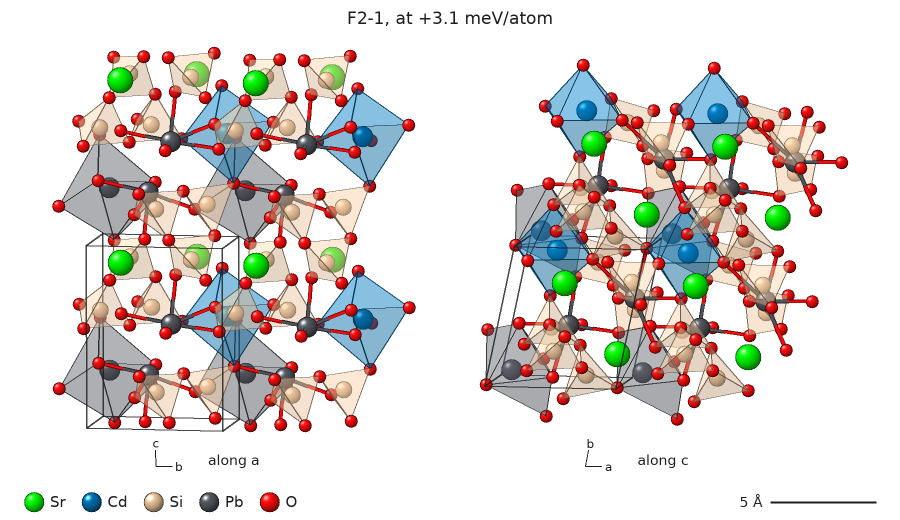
F2-1, at +3.1 meV/atom, seen along a (left) and along c (right), with its conventional cell outlined. Polyhedra are drawn round Cd, Si and Pb where four to nine neighbours enclose it, and the bonds of Sr are left out.

The special quasirandom structure of F2, relaxed:
P1; a 8.383, b 9.797, c 11.030, α 72.2, β 90.0, γ 76.0
Sr 0.653 0.078 0.403
Sr 0.809 0.425 0.243
Sr 0.294 0.433 0.381
Sr 0.781 0.433 0.890
Cd 0.502 0.766 0.071
Cd 0.661 0.077 0.901
Si 0.162 0.793 0.272
Si 0.897 0.065 0.146
Si 0.649 0.360 0.620
Si 0.819 0.781 0.276
Si 0.895 0.089 0.637
Si 0.994 0.361 0.627
Si 0.658 0.798 0.786
Si 0.406 0.061 0.646
Si 0.148 0.372 0.123
Si 0.322 0.782 0.796
Si 0.413 0.111 0.129
Si 0.494 0.390 0.134
Pb 0.998 0.736 0.578
Pb 0.007 0.727 0.929
Pb 0.170 0.079 0.396
Pb 0.133 0.080 0.906
Pb 0.313 0.399 0.737
Pb 0.499 0.726 0.414
O 0.833 0.693 0.774
O 0.191 0.803 0.414
O 0.781 0.810 0.411
O 0.289 0.943 0.681
O 0.375 0.155 0.497
O 0.090 0.956 0.168
O 0.114 0.333 0.273
O 0.981 0.471 0.039
O 0.121 0.448 0.555
O 0.195 0.691 0.774
O 0.018 0.701 0.274
O 0.797 0.448 0.582
O 0.909 0.015 0.790
O 0.712 0.209 0.580
O 0.871 0.154 0.247
O 0.025 0.334 0.778
O 0.019 0.203 0.597
O 0.924 0.985 0.548
O 0.339 0.702 0.244
O 0.669 0.840 0.915
O 0.293 0.812 0.931
O 0.785 0.943 0.167
O 0.867 0.156 0.996
O 0.595 0.948 0.663
O 0.629 0.316 0.772
O 0.478 0.465 0.544
O 0.601 0.498 0.057
O 0.702 0.685 0.246
O 0.519 0.702 0.789
O 0.292 0.463 0.104
O 0.425 0.019 0.280
O 0.222 0.220 0.086
O 0.389 0.154 0.745
O 0.544 0.348 0.285
O 0.525 0.234 0.099
O 0.456 0.018 0.032
Sr has 6 to 8 O at 2.41–2.90 Å (uncounted ones from 2.96); Cd has 6 O at 2.20–2.66 Å; Si has 4 O at 1.59–1.68 Å; Pb has 5 or 6 O at 2.29–2.87 Å (uncounted ones from 2.85).
Volume 13.90 Å³/atom. Energy +22.3 meV/atom.

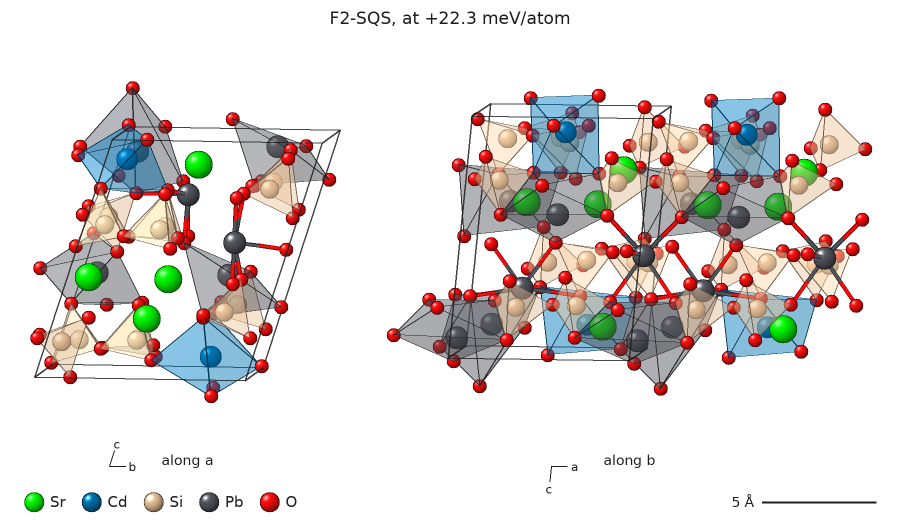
F2-SQS, at +22.3 meV/atom, seen along a (left) and along b (right), with its conventional cell outlined. Polyhedra are drawn round Cd, Si and Pb where four to nine neighbours enclose it, and the bonds of Sr are left out.

## Framework F3

Framework F3 was taken from state S187. In its cell of 60 atoms, Sr, Cd and Pb share sites, which gives 13860 arrangements. With the shared sites taken as alike it has space group P1, and 1 symmetry operations map the cell on itself. 879 distinct ones were relaxed. A lattice cluster expansion proposed most of them, by importance sampling, but every energy is the potential's own.

The lowest ordering of F3:
P1; a 8.488, b 9.623, c 10.744, α 72.5, β 90.0, γ 79.6
Sr 0.644 0.088 0.422
Sr 0.160 0.082 0.418
Sr 0.482 0.734 0.437
Sr 0.665 0.081 0.930
Cd 0.326 0.420 0.401
Cd 0.834 0.419 0.902
Si 0.125 0.780 0.226
Si 0.911 0.069 0.180
Si 0.683 0.371 0.631
Si 0.786 0.793 0.284
Si 0.901 0.091 0.652
Si 0.022 0.365 0.630
Si 0.627 0.787 0.784
Si 0.416 0.076 0.668
Si 0.176 0.369 0.130
Si 0.291 0.800 0.713
Si 0.405 0.089 0.157
Si 0.516 0.372 0.131
Pb 0.967 0.733 0.590
Pb 0.831 0.430 0.238
Pb 0.979 0.737 0.942
Pb 0.468 0.741 0.078
Pb 0.136 0.086 0.918
Pb 0.345 0.420 0.740
O 0.789 0.683 0.760
O 0.076 0.946 0.250
O 0.752 0.815 0.425
O 0.286 0.967 0.729
O 0.379 0.167 0.517
O 0.139 0.818 0.070
O 0.153 0.350 0.282
O 0.008 0.455 0.049
O 0.163 0.446 0.562
O 0.270 0.817 0.561
O 0.968 0.703 0.275
O 0.836 0.453 0.576
O 0.915 0.018 0.808
O 0.728 0.209 0.603
O 0.874 0.170 0.275
O 0.040 0.345 0.785
O 0.033 0.203 0.605
O 0.921 0.985 0.562
O 0.284 0.678 0.307
O 0.641 0.824 0.919
O 0.156 0.720 0.793
O 0.780 0.960 0.180
O 0.913 0.157 0.027
O 0.583 0.951 0.670
O 0.670 0.344 0.786
O 0.514 0.463 0.556
O 0.654 0.454 0.056
O 0.657 0.709 0.244
O 0.473 0.708 0.773
O 0.329 0.452 0.077
O 0.422 0.011 0.311
O 0.228 0.202 0.113
O 0.425 0.173 0.765
O 0.538 0.356 0.284
O 0.533 0.206 0.110
O 0.431 0.986 0.064
Sr has 6 or 8 O at 2.41–2.75 Å; Cd has 6 O at 2.22–2.50 Å; Si has 4 O at 1.59–1.68 Å; Pb has 3 to 6 O at 2.22–2.84 Å (uncounted ones from 2.75).
Volume 13.70 Å³/atom. Energy +1.3 meV/atom.

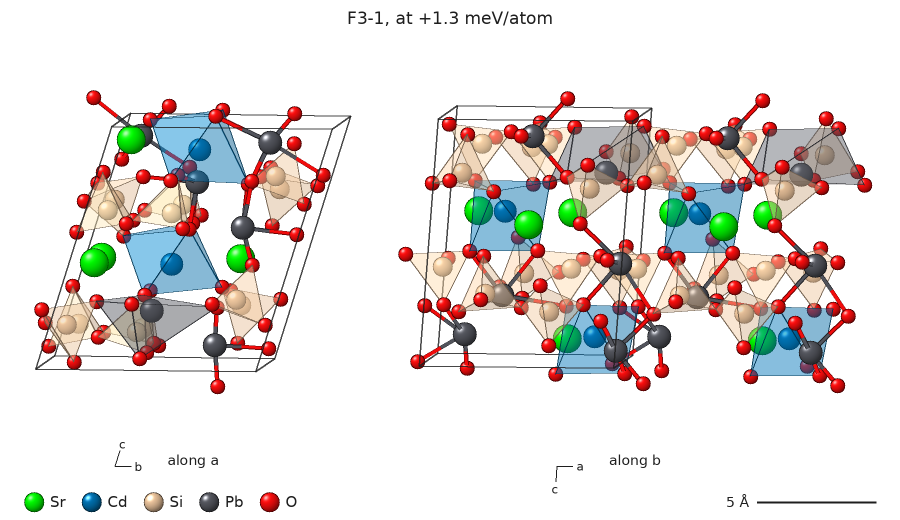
F3-1, at +1.3 meV/atom, seen along a (left) and along b (right), with its conventional cell outlined. Polyhedra are drawn round Cd, Si and Pb where four to nine neighbours enclose it, and the bonds of Sr are left out.

The special quasirandom structure of F3, relaxed:
P1; a 8.432, b 9.576, c 11.024, α 108.0, β 90.8, γ 100.2
Sr 0.032 0.710 0.421
Sr 0.335 0.094 0.590
Sr 0.006 0.735 0.087
Sr 0.638 0.420 0.234
Cd 0.877 0.053 0.074
Cd 0.152 0.399 0.101
Si 0.903 0.796 0.772
Si 0.098 0.083 0.829
Si 0.304 0.375 0.369
Si 0.233 0.807 0.699
Si 0.085 0.094 0.361
Si 0.953 0.351 0.348
Si 0.353 0.765 0.210
Si 0.568 0.055 0.349
Si 0.836 0.379 0.881
Si 0.698 0.787 0.235
Si 0.620 0.098 0.865
Si 0.492 0.369 0.893
Pb 0.194 0.449 0.792
Pb 0.826 0.105 0.600
Pb 0.662 0.429 0.596
Pb 0.554 0.745 0.930
Pb 0.536 0.759 0.574
Pb 0.329 0.068 0.096
O 0.192 0.660 0.231
O 0.932 0.965 0.754
O 0.274 0.824 0.561
O 0.700 0.944 0.349
O 0.590 0.159 0.496
O 0.941 0.822 0.919
O 0.850 0.359 0.731
O 0.004 0.472 0.961
O 0.835 0.460 0.417
O 0.814 0.683 0.261
O 0.044 0.717 0.685
O 0.139 0.449 0.393
O 0.081 0.018 0.207
O 0.257 0.221 0.411
O 0.129 0.199 0.749
O 0.921 0.305 0.194
O 0.947 0.203 0.395
O 0.068 0.989 0.448
O 0.726 0.709 0.712
O 0.332 0.797 0.075
O 0.741 0.835 0.110
O 0.236 0.976 0.798
O 0.095 0.152 0.981
O 0.395 0.931 0.324
O 0.331 0.331 0.217
O 0.463 0.483 0.447
O 0.355 0.451 0.969
O 0.370 0.727 0.735
O 0.513 0.689 0.218
O 0.683 0.460 0.941
O 0.584 0.026 0.713
O 0.795 0.213 0.897
O 0.576 0.143 0.246
O 0.459 0.348 0.744
O 0.494 0.213 0.927
O 0.628 0.991 0.952
Sr has 6 to 8 O at 2.35–2.92 Å (uncounted ones from 2.89); Cd has 6 O at 2.27–2.49 Å; Si has 4 O at 1.58–1.68 Å; Pb has 4 to 8 O at 2.25–2.88 Å (uncounted ones from 2.79).
Volume 13.85 Å³/atom. Energy +31.5 meV/atom.

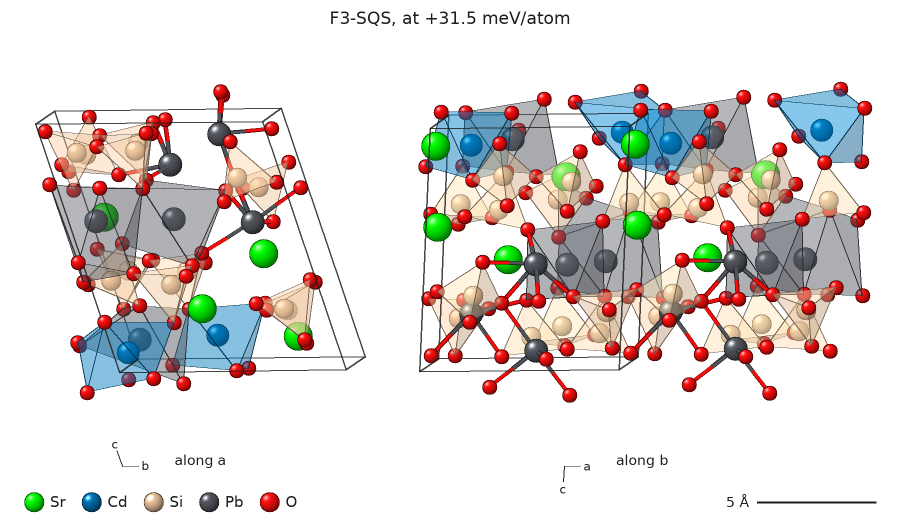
F3-SQS, at +31.5 meV/atom, seen along a (left) and along b (right), with its conventional cell outlined. Polyhedra are drawn round Cd, Si and Pb where four to nine neighbours enclose it, and the bonds of Sr are left out.

## Framework F4

Framework F4 was taken from state S3640. In its cell of 60 atoms, Sr, Cd and Pb share sites, which gives 13860 arrangements. With the shared sites taken as alike it has space group Pm-3m, and 192 symmetry operations map the cell on itself. Symmetry leaves 340 distinct ones, and all were relaxed.

At 300 K, kT = 0.02585 eV. For F4, the 10 largest terms g exp(−ΔE/kT), with ΔE in eV for the cell of 60 atoms above its lowest ordering, and g the number of arrangements that an ordering stands for:
24 × exp(−0.0000/0.02585) = 24
48 × exp(−0.0208/0.02585) = 21.45
48 × exp(−0.0383/0.02585) = 10.89
48 × exp(−0.0437/0.02585) = 8.86
48 × exp(−0.0468/0.02585) = 7.853
48 × exp(−0.0478/0.02585) = 7.549
48 × exp(−0.0503/0.02585) = 6.848
12 × exp(−0.0151/0.02585) = 6.686
48 × exp(−0.0514/0.02585) = 6.583
12 × exp(−0.0187/0.02585) = 5.831
The other 330 orderings add 140.6.
Z = 247.2, so F = −kT ln Z = -0.1424 eV for the cell, or -2.37 meV/atom. The mean ΔE is 0.0568 eV, so S = ln Z + ⟨ΔE⟩/kT = 5.510 + 2.197 = 7.707 k for the cell, against ln 13860 = 9.537 k for a random arrangement.

At 900 K, kT = 0.07756 eV. For F4, the 10 largest terms g exp(−ΔE/kT), with ΔE in eV for the cell of 60 atoms above its lowest ordering, and g the number of arrangements that an ordering stands for:
48 × exp(−0.0208/0.07756) = 36.7
48 × exp(−0.0383/0.07756) = 29.28
48 × exp(−0.0437/0.07756) = 27.33
48 × exp(−0.0468/0.07756) = 26.25
48 × exp(−0.0478/0.07756) = 25.91
48 × exp(−0.0503/0.07756) = 25.08
48 × exp(−0.0514/0.07756) = 24.75
24 × exp(−0.0000/0.07756) = 24
48 × exp(−0.0559/0.07756) = 23.36
48 × exp(−0.0561/0.07756) = 23.29
The other 330 orderings add 1834.
Z = 2100, so F = −kT ln Z = -0.5933 eV for the cell, or -9.89 meV/atom. The mean ΔE is 0.1191 eV, so S = ln Z + ⟨ΔE⟩/kT = 7.650 + 1.536 = 9.185 k for the cell, against ln 13860 = 9.537 k for a random arrangement.

For F4 against temperature: the mean energy and the free energy of the arrangements (meV/atom above the lowest state, without vibrations), their entropy and heat capacity (k per atom), the lowest ordering's share, and the Warren–Cowley parameters of nearest shared sites (Sr-Cd, Sr-Pb, Cd-Pb), which are negative where unlike neighbours are commoner than by chance. Where the atoms' sizes differ much, that shell can miss the longer bonds, and since the parameters are normalised by the overall composition they can then pass their usual bounds. An ordering's symmetry copies count as arrangements here. A random arrangement's entropy is 0.159 k per atom.
100 K: E +326.3, F +325.6, S 0.075, C 0.046, lowest 69%, α -1.29 -0.14 0.63
200 K: E +326.7, F +324.8, S 0.111, C 0.048, lowest 23%, α -0.77 -0.06 0.50
300 K: E +327.1, F +323.8, S 0.128, C 0.036, lowest 10%, α -0.54 -0.04 0.40
450 K: E +327.5, F +322.0, S 0.141, C 0.026, lowest 4.1%, α -0.40 -0.04 0.30
600 K: E +327.8, F +320.2, S 0.147, C 0.019, lowest 2.3%, α -0.33 -0.04 0.23
750 K: E +328.0, F +318.2, S 0.151, C 0.014, lowest 1.5%, α -0.29 -0.05 0.18
900 K: E +328.1, F +316.3, S 0.153, C 0.010, lowest 1.1%, α -0.26 -0.06 0.14
1050 K: E +328.3, F +314.3, S 0.154, C 0.008, lowest 0.9%, α -0.24 -0.06 0.12
1200 K: E +328.3, F +312.3, S 0.155, C 0.006, lowest 0.8%, α -0.22 -0.06 0.09
1500 K: E +328.5, F +308.2, S 0.157, C 0.004, lowest 0.6%, α -0.20 -0.07 0.06
1800 K: E +328.6, F +304.2, S 0.157, C 0.003, lowest 0.5%, α -0.18 -0.07 0.04

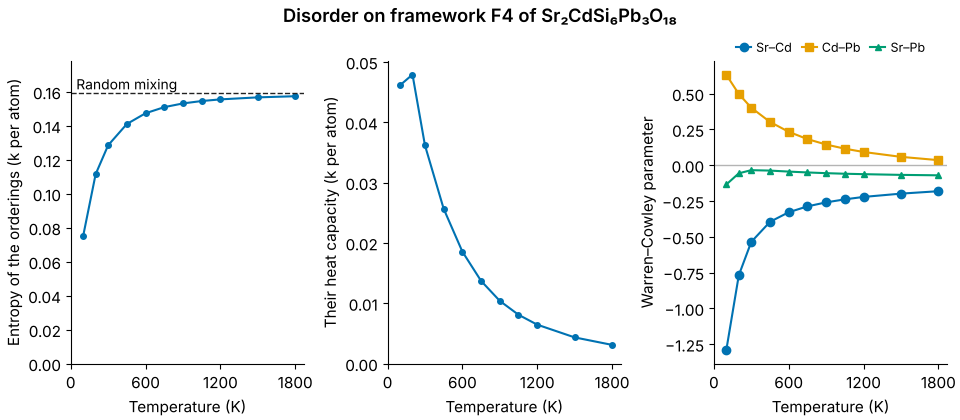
The orderings of framework F4 in equilibrium, without vibrations. Their entropy is 0.128 k per atom at 300 K and 0.153 at 900 K, against 0.159 for random mixing. A negative Warren–Cowley parameter means that unlike neighbours are commoner than by chance.

The lowest ordering of F4:
Pmma; a 7.294, b 7.282, c 10.963, α 90.0, β 90.0, γ 90.0
Sr 2e 0.250 0.000 0.335
Sr 2f 0.750 0.500 0.337
Cd 2e 0.750 0.000 0.335
Si 8l 0.503 0.752 0.171
Si 4h 0.000 0.755 0.500
Pb 2e 0.250 0.000 0.000
Pb 2f 0.250 0.500 0.002
Pb 2f 0.250 0.500 0.335
O 4i 0.497 0.000 0.828
O 4k 0.250 0.757 0.502
O 4k 0.250 0.753 0.828
O 8l 0.496 0.755 0.665
O 2c 0.500 0.000 0.500
O 4g 0.000 0.751 0.000
O 4k 0.250 0.752 0.170
O 4j 0.497 0.500 0.829
O 2d 0.500 0.500 0.500
Sr has 12 O at 2.55–2.58 Å; Cd has 12 O at 2.51–2.57 Å; Si has 6 O at 1.78–1.87 Å; Pb has 12 O at 2.57–2.65 Å.
Volume 9.71 Å³/atom. Energy +326.1 meV/atom.

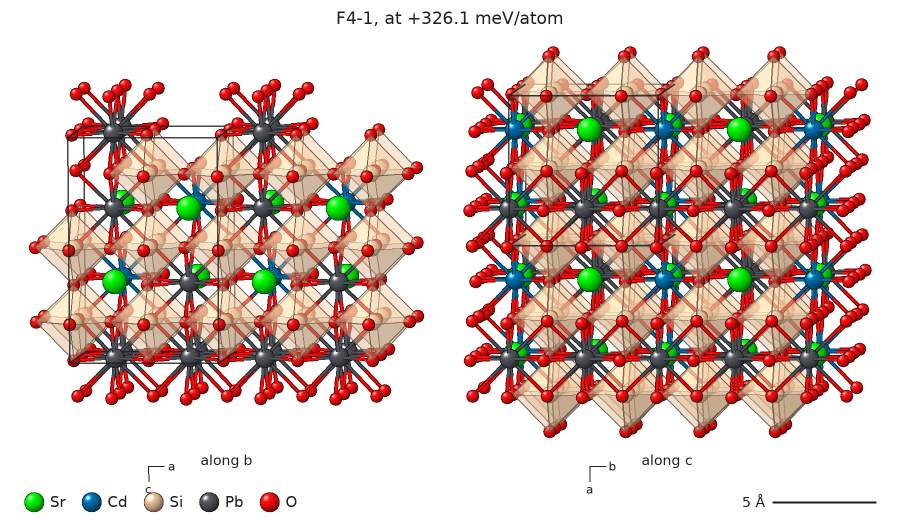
F4-1, at +326.1 meV/atom, seen along b (left) and along c (right), with its conventional cell outlined. Polyhedra are drawn round Si, and the bonds of Sr are left out.

The special quasirandom structure of F4, relaxed:
Pmm2; a 7.290, b 7.292, c 10.957, α 90.0, β 90.0, γ 90.0
Sr 1b 0.000 0.500 0.668
Sr 1d 0.500 0.500 0.999
Sr 1c 0.500 0.000 0.668
Sr 1a 0.000 0.000 0.668
Cd 1c 0.500 0.000 0.334
Cd 1c 0.500 0.000 0.999
Si 4i 0.749 0.246 0.501
Si 4i 0.743 0.246 0.166
Si 4i 0.252 0.248 0.834
Pb 1d 0.500 0.500 0.335
Pb 1b 0.000 0.500 0.332
Pb 1d 0.500 0.500 0.667
Pb 1b 0.000 0.500 0.003
Pb 1a 0.000 0.000 0.332
Pb 1a 0.000 0.000 0.001
O 2f 0.748 0.500 0.166
O 2h 0.500 0.246 0.835
O 2h 0.500 0.249 0.165
O 4i 0.743 0.246 0.000
O 4i 0.249 0.248 0.667
O 2f 0.749 0.500 0.834
O 2g 0.000 0.249 0.501
O 2f 0.751 0.500 0.501
O 2g 0.000 0.249 0.833
O 4i 0.257 0.242 0.333
O 2h 0.500 0.242 0.501
O 2g 0.000 0.247 0.167
O 2e 0.736 0.000 0.166
O 2e 0.747 0.000 0.834
O 2e 0.749 0.000 0.502
Sr has 12 O at 2.55–2.59 Å; Cd has 12 O at 2.50–2.60 Å; Si has 6 O at 1.77–1.87 Å; Pb has 12 O at 2.56–2.66 Å.
Volume 9.71 Å³/atom. Energy +328.0 meV/atom.

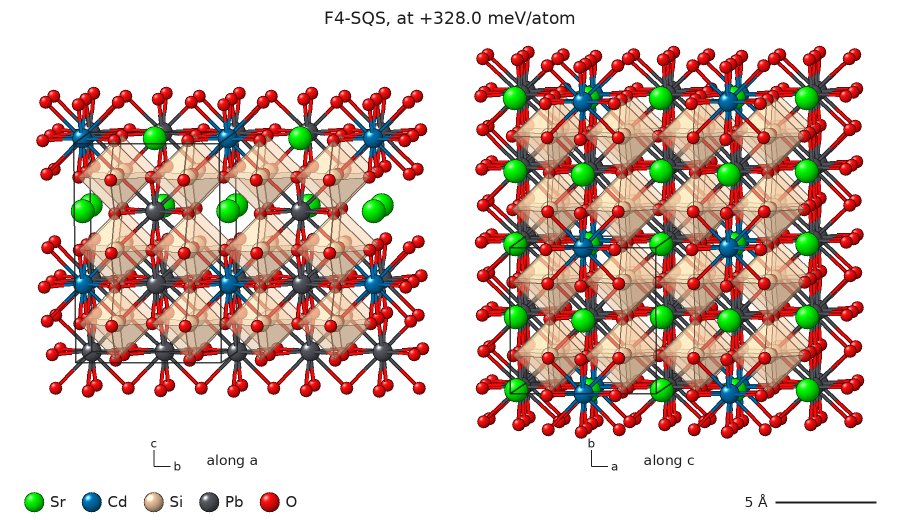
F4-SQS, at +328.0 meV/atom, seen along a (left) and along c (right), with its conventional cell outlined. Polyhedra are drawn round Si, and the bonds of Sr are left out.

## Competing phases

255 phases of these elements were relaxed in the same potential. They are known or predicted structures, some with an element swapped. The lowest mixture of them with the composition Sr2CdSi6Pb3O18, by shares of the atoms, with formation energies in eV per atom:
0.1125 of SiO2 (P3221), -3.1488
0.1042 of CdSiO3 (P21/c), -2.4483
0.3333 of SrSiO3 (C2/c), -3.3835
0.4500 of CdSi6Pb8O21 (R-3c), -2.1862
The mixture's formation energy is -2.7209 and that of the lowest state of Sr2CdSi6Pb3O18 is -2.7130 eV per atom, so the crystal lies 7.9 meV/atom above the mixture at 0 K, without zero-point energy. At 0 K in this potential, Sr2CdSi6Pb3O18 is unstable against decomposition into SiO2, CdSiO3, SrSiO3 and CdSi6Pb8O21. A competing phase that the list lacks would raise that height.

Other phases, with the space group that each started in, its formation energy in eV per atom and its height in meV per atom above that mixture's plane, which isn't unique, as the mixture has fewer phases than elements:
CdPbO3 (R-3) -1.098, 0
PbO2 (Pbcn) -0.898, +1
SiPbO3 (P2/c) -2.369, +1
SiO2 (C2/c) -3.147, +2
PbO2 (P42/mnm) -0.896, +2
Sr2Si3PbO9 (P-1) -3.037, +9
SiO2 (I-42d) -3.139, +10
CdPbO3 (Ibca) -1.086, +12
Cd2SiO4 (Pnma) -2.135, +13
Cd2SiO4 (Fddd) -2.133, +15
Pb2O3 (P21/c) -1.003, +17
Cd2PbO4 (Pbam) -1.166, +17
SrSiO3 (P-1) -3.366, +17
CdPbO3 (Pnma) -1.080, +18
CdSiO3 (C2/c) -2.427, +21
Pb3O4 (P42/mbc) -1.050, +22
Pb3O4 (Pbam) -1.050, +22
Sr2Si3Pb3O11 (P-6) -2.635, +22
CdSiO3 (Pbcn) -2.424, +25
SiPb2O4 (C2) -2.011, +25
SiPb2O4 (C2/c) -2.011, +25
SrSiO3 (P21/c) -3.357, +27
Si2Pb3O7 (R-3c) -2.146, +29
SrSiPbO4 (P212121) -2.725, +35
Cd3SiO5 (P4/nmm) -1.945, +36
Sr2Pb7O16 (R-3) -1.316, +37
Pb2O3 (P21/m) -0.981, +39
CdPb2O5 (P-1) -0.980, +43
Cd3Pb2O7 (Cmc21) -1.103, +45
Pb3O4 (Pbam) -1.021, +51
SiPb3O5 (P21) -1.799, +52
Cd2Pb3O8 (C2/m) -1.000, +52
Si4PbO9 (C2) -2.807, +64
CdSi2O5 (C2/c) -2.642, +69
Pb3O5 (Cmce) -0.904, +70
Sr2Pb3O8 (C2/m) -1.692, +79
Sr2SiO4 (P21/c) -3.396, +88
Sr2SiO4 (Pnma) -3.389, +94
Pb5O6 (P21/c) -1.023, +96
PbO (Pbcm) -1.102, +100
PbO (P4/nmm) -1.102, +100
Cd6PbO8 (Fm-3m) -1.198, +100
PbO (Pca21) -1.099, +103
PbO (Pbcm) -1.098, +104
SrSi2O5 (Cmce) -3.188, +108
SrPbO3 (Pnma) -1.925, +108
Cd2Pb2O5 (Ima2) -1.079, +108
Cd5Si2O10 (P21/c) -1.832, +118
CdO (Fm-3m) -1.279, +119
Cd4SiO6 (Cc) -1.752, +123
SrPbO3 (Imma) -1.906, +127
SrPbO3 (I4/mcm) -1.893, +141
CdO (Cmcm) -1.225, +172
Cd5PbO6 (C2/m) -1.189, +176
Sr3Pb2O7 (Cmcm) -2.103, +214
SrCd5O6 (C2/m) -1.571, +216
Sr3SiO5 (P4/ncc) -3.313, +227
Sr3SiO5 (I4/mcm) -3.309, +231
Sr2PbO4 (Pbam) -2.287, +233
SrCd4O5 (C2/m) -1.624, +241
Sr3SiO5 (P63mc) -3.272, +268
Sr2PbO4 (P42/ncm) -2.246, +274
Sr2PbO4 (Pccn) -2.246, +274
Sr2PbO4 (Cmce) -2.241, +279
SrCd3O4 (Cmmm) -1.700, +282
O2 (C2/m) 0.000, +292
O2 (C2/m) 0.000, +293
O2 (P41212) 0.003, +295
SrCd2O3 (Immm) -1.857, +320
CdO2 (Pa-3) -0.702, +327
SrCdO2 (Pnma) -2.166, +401
SrO2 (C2/c) -2.176, +412
SrPbO2 (P21/m) -2.051, +417
SrO2 (I4/mmm) -2.169, +418
SrO2 (C2/c) -2.169, +419
Sr4PbO6 (R-3c) -2.534, +428
SrO2 (Pnma) -2.159, +429
SrCdO2 (P4/mmm) -2.103, +463
Sr6PbO8 (Fm-3m) -2.676, +492
Sr2CdO3 (Immm) -2.438, +518
Cd4O3 (R-3m) -1.034, +521
Sr2PbO3 (Immm) -2.345, +546
Sr3PbO4 (I4/mmm) -2.530, +572
Sr3CdO4 (Cmmm) -2.576, +574
Sr4PbO5 (I4) -2.644, +584
Sr3CdO4 (Pm-3m) -2.564, +587
Sr4CdO5 (I4) -2.677, +591
Sr5CdO6 (C2/m) -2.736, +610
Sr5PbO6 (C2/m) -2.699, +614
Cd6Si2O7 (C2/m) -1.702, +617
SrO (Fm-3m) -3.050, +685
SrO (Cmcm) -3.009, +726
Pb (Fm-3m) 0.000, +2111
Pb (P63/mmc) 0.005, +2116
Pb (P63/mmc) 0.009, +2120
CdPb8 (I4/mmm) 0.022, +2177
Cd2Pb13 (P-1) 0.025, +2188
CdPb7 (Fm-3m) 0.029, +2190
CdPb6 (R-3m) 0.053, +2220
CdPb4 (R-3m) 0.032, +2221
Cd3Pb13 (Amm2) 0.044, +2228
Cd2Pb7 (P-31m) 0.041, +2239
Cd2Pb5 (I4/mmm) 0.027, +2250
CdPb3 (I4/mmm) 0.053, +2262
Cd3Pb5 (Cmmm) 0.032, +2290
CdPb2 (I4/mcm) 0.049, +2290
Cd4Pb5 (I4/mmm) 0.064, +2349
Cd7Pb6 (R-3m) 0.035, +2357
CdPb (Pmmn) 0.063, +2369
Cd3Pb2 (R-3m) 0.052, +2398
Cd5Pb3 (P4/mmm) 0.056, +2412
Cd2Pb (P63/mmc) 0.046, +2418
Cd3Pb (Pmmm) 0.066, +2470
Cd4Pb (Immm) 0.057, +2481
Cd7Pb2 (R-3m) 0.068, +2483
Cd11Pb3 (Immm) 0.070, +2488
Cd5Pb (C2/m) 0.054, +2491
Cd7Pb (I4/mmm) 0.046, +2500
Cd (P63/mmc) 0.000, +2502
Cd8Pb (I4/mmm) 0.044, +2503
Cd (P63/mmc) 0.007, +2510
Cd (R-3m) 0.015, +2518
Cd (Fm-3m) 0.017, +2519
Cd17Pb2 (R-3m) 0.061, +2522
Cd12Pb (I4/mmm) 0.060, +2532
Cd11Pb (I41/amd) 0.064, +2534
SrPb8 (I4/mmm) -0.132, +2542
SrPb7 (Fm-3m) -0.189, +2555
SrCd13 (Fm-3c) -0.115, +2721
SrPb5 (P6/mmm) -0.233, +2722
SrCd12 (I4/mmm) -0.123, +2739
SrCd11 (I41/amd) -0.152, +2740
SrCd11 (Pm-3m) -0.152, +2740
SrPb4 (Cmcm) -0.306, +2819
Sr2Cd17 (R-3m) -0.171, +2824
SrCd7 (Immm) -0.156, +2931
SrPb3 (P4mm) -0.415, +2963
SrPb3 (Pm-3m) -0.413, +2966
SrPb3 (R-3m) -0.407, +2971
SrCd2Pb2 (I4/mmm) -0.254, +3027
SrCd5 (P6/mmm) -0.220, +3062
SrCd5 (Pnma) -0.194, +3087
Sr7Cd31 (P-6m2) -0.238, +3126
Sr3PbO (Pm-3m) -1.653, +3135
SrCd4 (I4/mmm) -0.230, +3208
Sr3Cd11 (Immm) -0.272, +3233
Sr2Cd7 (R-3m) -0.253, +3289
SrPb2 (Pnma) -0.476, +3325
SrPb2 (P-3m1) -0.443, +3357
SrCd3 (Pnma) -0.284, +3387
SrCdPb (P63mc) -0.512, +3419
SrCd3 (Cmcm) -0.250, +3421
SrCdPb (Pnma) -0.509, +3422
SrCd3 (Pmmn) -0.249, +3422
SrCdPb (P-62m) -0.503, +3427
SrCd3 (P63/mmc) -0.229, +3442
SrCdPb (C2/m) -0.476, +3455
Sr3Pb5 (Cmcm) -0.550, +3462
Sr3Cd8 (Immm) -0.273, +3504
Sr3Cd4Pb2 (C2/m) -0.444, +3530
Sr2Pb3 (P4/mbm) -0.564, +3574
Sr3CdO (Pm-3m) -1.287, +3579
Sr3Pb4 (Cmcm) -0.567, +3716
SrCd2 (Imma) -0.332, +3729
SrCd2 (C2/m) -0.314, +3747
SrCd2 (P6/mmm) -0.314, +3747
SrCd2 (P63/mmc) -0.310, +3751
Sr9Pb3O2 (P-3m1) -1.270, +3839
SrPb (Cmcm) -0.670, +3975
SrPb (Pnma) -0.650, +3995
Sr2Cd3 (Cmcm) -0.291, +4082
Sr2CdPb (Fm-3m) -0.547, +4196
Sr6Pb2O (P21/c) -1.070, +4217
Sr5Pb4 (Pnma) -0.663, +4264
Sr6Cd5Pb (Immm) -0.375, +4432
Sr3Pb2 (P4/mbm) -0.616, +4535
SrCd (Pm-3m) -0.298, +4543
SrCd (Pnma) -0.277, +4563
Sr5Pb3 (I4/mcm) -0.660, +4618
Sr5Pb3 (P63/mcm) -0.629, +4650
Sr3SiO (Pnma) -1.487, +4650
Sr3SiO (Imma) -1.486, +4652
Sr3SiO (Pm-3m) -1.471, +4667
Sr6Cd5 (Immm) -0.236, +4817
Sr2Pb (Pnma) -0.657, +4833
Sr5Cd4 (I4/mmm) -0.265, +4835
Sr2Pb (Fm-3m) -0.623, +4866
Sr5Cd4 (C2/m) -0.228, +4872
Sr4Cd3 (I4/mmm) -0.256, +4919
Sr4Cd3 (R-3m) -0.202, +4972
Sr3Cd2 (P4/mbm) -0.236, +5072
Sr2Cd5Si3 (P4mm) -0.253, +5092
Sr5Cd3 (P4/mmm) -0.225, +5200
Sr5Cd3 (I4/mcm) -0.220, +5205
Sr5Pb2 (C2/c) -0.516, +5214
Sr2Cd (I4/mmm) -0.200, +5419
Sr2Cd (Cmcm) -0.148, +5471
Sr5Cd2 (C2/c) -0.150, +5692
SrCd2Si2 (I4/mmm) -0.214, +5767
SrCdSi (Imma) -0.393, +5788
SrCdSi (P63/mmc) -0.385, +5796
SrCdSi (Pnma) -0.380, +5801
SrCdSi (C2/m) -0.359, +5822
Sr3Cd (Pnma) -0.134, +5875
Sr4Cd (I4/mmm) -0.112, +6131
Sr5Cd (P4/mmm) -0.093, +6307
Sr5Cd (C2/m) -0.063, +6336
Sr2Si2Pb (Cmmm) -0.480, +6359
Sr5Cd (P-6m2) -0.031, +6368
Sr5Si2Pb (I4/mcm) -0.567, +6399
Sr2CdSi3 (Fddd) -0.389, +6852
Sr15Cd (P-6m2) 0.018, +6905
Sr10Si10O (Immm) -0.735, +6917
Sr13Si14O (C2/m) -0.662, +7112
Sr (Fm-3m) 0.000, +7178
Sr (P63/mmc) 0.002, +7180
Sr (P63/mmc) 0.004, +7183
Sr (Im-3m) 0.014, +7193
Sr2Si (Pnma) -0.426, +7314
Sr2Si (Fm-3m) -0.412, +7328
Sr5Si3 (I4/mcm) -0.448, +7362
Sr5Si3 (P4/ncc) -0.448, +7362
Sr9Si5 (P63/m) -0.377, +7403
Sr5Si3 (I4/mcm) -0.345, +7464
Sr5Si4 (C2/m) -0.451, +7476
Sr5Si4 (Pnma) -0.433, +7493
SrSi (Cmcm) -0.514, +7506
SrSi (Pnma) -0.504, +7516
SrSi (Immm) -0.456, +7564
Sr5Si6 (Cmmm) -0.469, +7627
Sr3Si4 (Immm) -0.444, +7696
Sr3Si4 (P63/m) -0.440, +7700
Sr3Si4 (P42/mnm) -0.431, +7709
Sr8Si11 (Imm2) -0.426, +7727
Sr2Si3 (Cmcm) -0.409, +7779
Sr3Si5 (P-62m) -0.399, +7832
Sr3Si5 (Cmcm) -0.386, +7845
SrSi2 (P4132) -0.395, +7906
SrSi2 (P4332) -0.395, +7906
SrSi2 (P-3m1) -0.394, +7907
SrSi2 (I41/amd) -0.376, +7925
Si (Fd-3m) 0.000, +8862
Si (P63/mmc) 0.014, +8876
Si (P63/mmc) 0.103, +8965

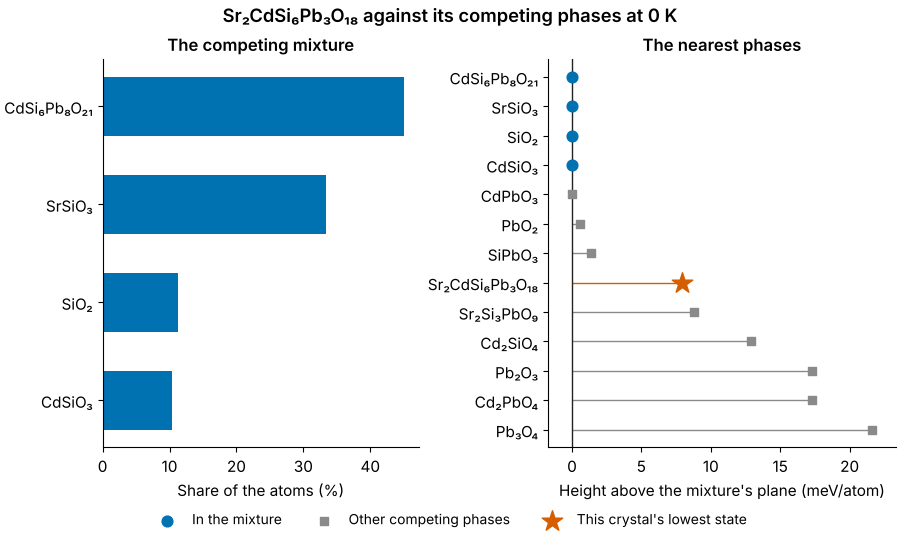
At 0 K the lowest state of Sr2CdSi6Pb3O18 lies 7.9 meV/atom above the lowest mixture of the competing phases that were tried, which by shares of the atoms is 45% CdSi6Pb8O21, 33% SrSiO3, 11% SiO2 and 10% CdSiO3. On the right, the lowest form of each nearby phase is set against a plane through the mixture's energies. With fewer phases than elements that plane isn't unique, so the other phases' heights depend on its choice.

## The polymorphs against temperature

A polymorph is one ordered structure, or one framework with all its orderings, and states of nearly the same structure count as one. Its free energy is its static energy, with the free energy of its own orderings if it has any, plus harmonic vibrations, which for a framework are interpolated between those of up to three orderings. The symmetry copies of a framework's lowest ordering don't count as entropy in it, though some may remain where its symmetry wasn't found. Polymorphs don't mix: at each temperature the crystal takes the one of lowest free energy. The harmonic estimate flatters floppy frameworks, above all when hot, and knows nothing of melting. Orderings are worked out for only a few frameworks at most, so any other polymorph has no entropy of mixing, and its free energy is an upper bound.

In this potential, at 100, 200, 300, 450, 600, 750 and 900 K Sr2CdSi6Pb3O18 is unstable, and would split into CdSi6Pb8O21, CdSiO3, SiO2 and SrSiO3. The products are the lowest mixture of the competing phases at each temperature, as ordered harmonic solids or ideal gases at 1 bar. There are no liquids, so a temperature at which a gas appears is rough. They form no solid solutions, which flatters a hot crystal. Nothing here says how fast it would split. Among the products at 0 K, CdSi6Pb8O21 came from a known structure with an element swapped.

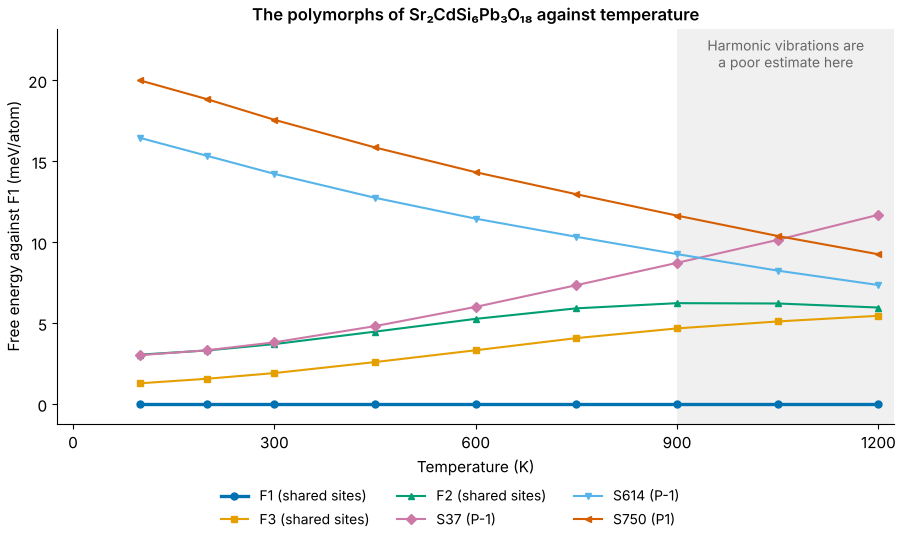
The free energies of the 6 polymorphs that come nearest to the lowest at some temperature up to 900 K, each with harmonic vibrations and any orderings of its own. The lowest is F1 from 100 to 900 K. The next is F3 at 300 K, 1.9 meV/atom higher, and F3 at 900 K, 4.7 meV/atom higher.

